# Inelastic neutron scattering: Ru5W3O20, polymorph F3

The nominal charges in Ru5W3O20 are Ru +5, W +5 and O -2.

The phonons here are calculated in the learned interatomic potential that was used for the structure search.

A neutron that creates a phonon loses that phonon's energy, so the scattering at each momentum transfer Q maps the spectrum. For one mode of angular frequency ω and eigenvector e, the strength is |Σ b·exp(−Q·U·Q/2)·(Q·e)/√m|²·(n + 1)·ħ/(2ω). Σ runs over the primitive cell's N atoms, b is the natural element's coherent scattering length in pymatgen's table, U the atom's mean square displacement, m its mass and n the mode's occupation. The dynamical matrix is taken at Q with the atoms' positions in its phases, so e already holds the phase factor through which the atoms interfere. S(Q, E) is the sum of the strengths in an energy bin, averaged over the directions of Q, and divided by N and by the bin's width. Modes under 0.1 THz are left out.

Polymorph F3's values are those of ordering F3-1 (C2, 28 atoms) alone. It stands for 99% of the weight at 300 K, which is its own and that of any other orderings that weren't calculated and are assigned to it. It is periodic, so disorder among the sites isn't included.

## Polymorph F3

The phonons are the learned potential's, from a supercell of 3528 atoms. In each of 40 shells of Q, 0.25 1/Å thick, 100 vectors were drawn at random. The table gives S(Q, E) in thousandths of fm² per meV and atom, averaged over ranges of Q in 1/Å. Empty rows are skipped. Below the optical modes the scattering comes from few of the vectors, and is the least sure. Warming fills the low modes, but its thermal factor also weakens every one-phonon line, so the warm spectrum can lie under the cold one at high energies.

| Energy (meV) | 20 K, Q 0 to 2 | 20 K, Q 2 to 4 | 20 K, Q 4 to 6 | 20 K, Q 6 to 8 | 20 K, Q 8 to 10 | 300 K, Q 2 to 10 |
| --- | --- | --- | --- | --- | --- | --- |
| 0.0 to 2.6 | 0.0 | 1.4 | 9.9 | 0.8 | 6.4 | 39.1 |
| 2.6 to 5.2 | 0.2 | 2.1 | 6.2 | 17.0 | 23.1 | 68.7 |
| 5.2 to 7.8 | 0.2 | 2.8 | 8.7 | 15.7 | 20.7 | 45.7 |
| 7.8 to 10.4 | 0.4 | 6.1 | 14.7 | 29.0 | 35.1 | 62.9 |
| 10.4 to 13.0 | 0.5 | 7.0 | 18.8 | 37.8 | 50.8 | 69.0 |
| 13.0 to 15.6 | 0.6 | 8.7 | 24.7 | 44.8 | 59.4 | 71.5 |
| 15.6 to 18.2 | 0.7 | 8.2 | 21.4 | 39.5 | 55.7 | 57.2 |
| 18.2 to 20.8 | 0.6 | 7.2 | 18.5 | 33.2 | 49.7 | 44.6 |
| 20.8 to 23.4 | 0.9 | 11.6 | 28.7 | 53.7 | 76.3 | 64.8 |
| 23.4 to 26.0 | 1.0 | 11.9 | 28.4 | 55.3 | 76.6 | 61.2 |
| 26.0 to 28.6 | 0.7 | 7.8 | 20.7 | 39.1 | 55.2 | 41.1 |
| 28.6 to 31.2 | 0.9 | 9.5 | 25.0 | 43.2 | 65.1 | 45.3 |
| 31.2 to 33.8 | 0.9 | 13.5 | 32.7 | 64.7 | 88.5 | 60.2 |
| 33.8 to 36.4 | 0.6 | 9.6 | 25.5 | 44.3 | 61.5 | 40.9 |
| 36.4 to 39.0 | 1.0 | 11.9 | 31.0 | 54.5 | 79.4 | 49.6 |
| 39.0 to 41.6 | 0.8 | 12.1 | 29.9 | 56.6 | 86.2 | 50.4 |
| 41.6 to 44.2 | 1.0 | 12.8 | 32.7 | 57.3 | 89.4 | 51.1 |
| 44.2 to 46.8 | 1.3 | 13.0 | 33.7 | 61.6 | 91.5 | 51.9 |
| 46.8 to 49.4 | 1.1 | 9.1 | 23.8 | 43.6 | 61.7 | 35.2 |
| 49.4 to 52.0 | 1.6 | 10.9 | 28.4 | 50.6 | 78.3 | 42.2 |
| 52.0 to 54.6 | 2.0 | 10.4 | 26.4 | 49.7 | 74.9 | 39.9 |
| 54.6 to 57.2 | 2.3 | 9.8 | 25.6 | 46.8 | 74.0 | 38.1 |
| 57.2 to 59.8 | 0.9 | 3.9 | 9.9 | 19.7 | 30.2 | 15.5 |
| 59.8 to 62.4 | 0.9 | 4.3 | 11.2 | 20.6 | 32.1 | 16.6 |
| 62.4 to 65.0 | 0.9 | 4.0 | 10.5 | 19.5 | 29.9 | 15.5 |
| 65.0 to 67.6 | 0.9 | 3.9 | 11.0 | 18.6 | 30.3 | 15.5 |
| 67.6 to 70.2 | 1.0 | 5.1 | 13.7 | 23.7 | 37.0 | 19.1 |
| 70.2 to 72.8 | 0.6 | 4.1 | 10.8 | 20.1 | 31.9 | 16.0 |
| 72.8 to 75.4 | 0.8 | 5.7 | 15.6 | 27.7 | 43.3 | 22.0 |
| 75.4 to 78.0 | 0.6 | 3.7 | 9.0 | 16.7 | 26.8 | 13.3 |
| 78.0 to 80.6 | 0.5 | 3.8 | 9.3 | 15.9 | 26.5 | 13.1 |
| 80.6 to 83.2 | 1.4 | 5.3 | 14.2 | 26.9 | 41.0 | 20.5 |
| 83.2 to 85.8 | 0.4 | 1.8 | 5.8 | 10.7 | 17.3 | 8.2 |
| 85.8 to 88.4 | 0.2 | 1.9 | 5.2 | 9.1 | 13.1 | 6.8 |
| 88.4 to 91.0 | 0.5 | 3.1 | 8.5 | 16.0 | 24.7 | 12.0 |
| 91.0 to 93.6 | 0.4 | 2.7 | 6.7 | 12.2 | 20.1 | 9.5 |
| 93.6 to 96.2 | 0.5 | 1.9 | 4.8 | 9.2 | 13.9 | 6.8 |
| 96.2 to 98.8 | 0.4 | 4.1 | 11.0 | 20.1 | 30.6 | 14.8 |
| 98.8 to 101.5 | 0.1 | 1.2 | 3.2 | 5.2 | 8.7 | 4.1 |
| 106.7 to 109.3 | 0.0 | 0.0 | 0.1 | 0.2 | 0.3 | 0.1 |
| 109.3 to 111.9 | 0.4 | 1.5 | 3.9 | 7.0 | 12.2 | 5.4 |
| 111.9 to 114.5 | 0.5 | 1.6 | 4.1 | 7.7 | 11.9 | 5.7 |
| 114.5 to 117.1 | 0.2 | 0.5 | 1.3 | 2.6 | 4.7 | 2.0 |
| 117.1 to 119.7 | 0.3 | 0.9 | 2.5 | 4.6 | 7.3 | 3.4 |

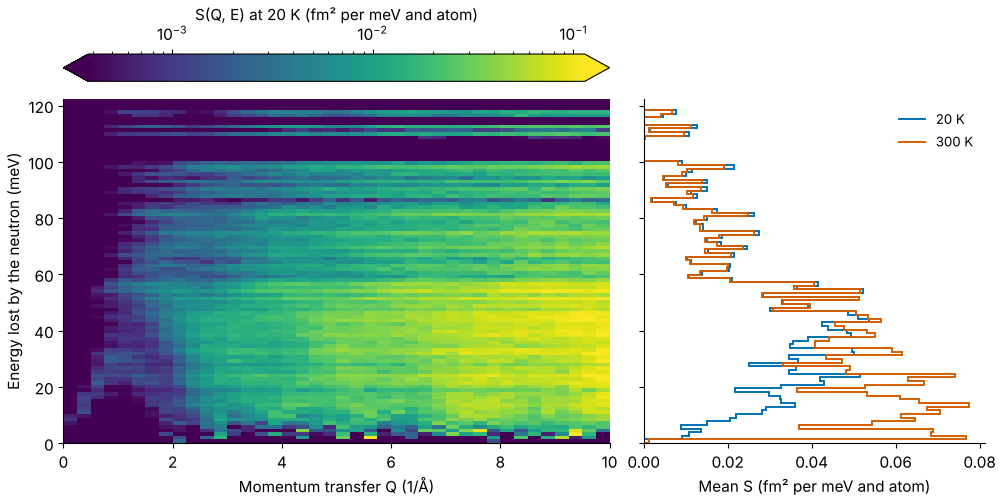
The coherent one-phonon scattering by a powder of F3 at 20 K (left, on a logarithmic scale), and its mean over Q from 2 to 10 1/Å at two temperatures (right). The speckle comes from sampling 100 vectors in each shell of Q.

These are the peaks of the mean spectrum at 20 K. A peak is a bin, 1.30 meV wide, that stands over three combined standard errors above the dip between it and any higher one. The search starts after the first bin that lies wholly above 0.1 THz, and at most the ten highest are listed.

| Energy (meV) | THz | S (fm² per meV and atom) | Standard error of S over ten batches of directions |
| --- | --- | --- | --- |
| 13.7 | 3.30 | 0.0361 | ±0.0009 |
| 24.1 | 5.82 | 0.0514 | ±0.0007 |
| 31.9 | 7.71 | 0.0502 | ±0.0005 |
| 38.4 | 9.28 | 0.0493 | ±0.0011 |
| 43.6 | 10.54 | 0.0535 | ±0.0011 |
| 48.8 | 11.79 | 0.0390 | ±0.0006 |
| 51.4 | 12.42 | 0.0512 | ±0.0010 |
| 54.0 | 13.05 | 0.0523 | ±0.0009 |
| 56.6 | 13.68 | 0.0416 | ±0.0009 |
| 74.8 | 18.08 | 0.0274 | ±0.0005 |

## Limits

The bars cover the sampling alone. Incoherent scattering, absorption, scattering by several phonons and the modes' widths are left out, as is which Q and E an instrument can reach. No separate long-range electric term is added to the phonons, so the splitting of longitudinal from transverse optical modes is missing at Γ and rough near it. The potential has no spins, and magnetic scattering is left out.
